# The orderings of MnSnN6O18 on framework F1

The nominal charges in MnSnN6O18 are Mn +4, Sn +2, N +5 and O -2. This lists ways in which its elements can be arranged on one framework, each relaxed, atoms and cell together. These energies come from a learned interatomic potential, not from DFT, and are for static structures at zero pressure.

Framework F1 was taken from state S4. In its cell of 52 atoms, Mn and Sn share sites, which gives 6 arrangements. With the shared sites taken as alike it has space group P-3, and 4 symmetry operations map the cell on itself. Symmetry leaves 3 distinct ones, and all were relaxed.

The mean cell, in Å and degrees: a 8.218, b 9.650, c 9.640, α 95.1, β 115.2, γ 115.1
Its other atoms, in fractional coordinates:
N 0.900 0.236 0.901
N 0.974 0.644 0.979
N 0.480 0.813 0.808
N 0.401 0.401 0.737
N 0.480 0.476 0.147
N 0.904 0.571 0.568
N 0.401 0.737 0.401
N 0.474 0.143 0.478
N 0.980 0.313 0.310
N 0.902 0.901 0.238
N 0.980 0.976 0.646
N 0.405 0.070 0.069
O 0.906 0.146 0.992
O 0.766 0.270 0.855
O 0.522 0.107 0.018
O 0.338 0.429 0.186
O 0.533 0.448 0.687
O 0.611 0.762 0.852
O 0.611 0.439 0.193
O 0.399 0.310 0.813
O 0.856 0.608 0.028
O 0.264 0.109 0.026
O 0.113 0.604 0.020
O 0.351 0.767 0.858
O 0.274 0.453 0.695
O 0.042 0.283 0.863
O 0.475 0.566 0.059
O 0.984 0.404 0.234
O 0.974 0.731 0.884
O 0.905 0.485 0.662
O 0.408 0.646 0.491
O 0.268 0.771 0.356
O 0.020 0.607 0.516
O 0.837 0.928 0.684
O 0.033 0.950 0.189
O 0.109 0.260 0.352
O 0.113 0.943 0.693
O 0.900 0.811 0.315
O 0.358 0.107 0.528
O 0.766 0.614 0.527
O 0.614 0.103 0.520
O 0.849 0.265 0.359
O 0.772 0.953 0.196
O 0.543 0.785 0.362
O 0.973 0.067 0.556
O 0.484 0.903 0.730
O 0.473 0.229 0.382
O 0.407 0.984 0.164
The shared sites:
1 0.189 0.190 0.188
2 0.191 0.525 0.858
3 0.690 0.688 0.690
4 0.691 0.025 0.358

Each line gives the elements on the shared sites in that order, the space group before relaxing if it isn't P1, the number of arrangements that symmetry makes the same as this one, the relaxed volume in Å³/atom, and the energy in meV per atom above the lowest state of MnSnN6O18 that the search found. 

Mn Mn Sn Sn, P-1, ×2, 11.40, +13.4
Mn Sn Mn Sn, P3, ×2, 11.43, +2.4
Sn Mn Mn Sn, P-1, ×2, 11.28, +30.4

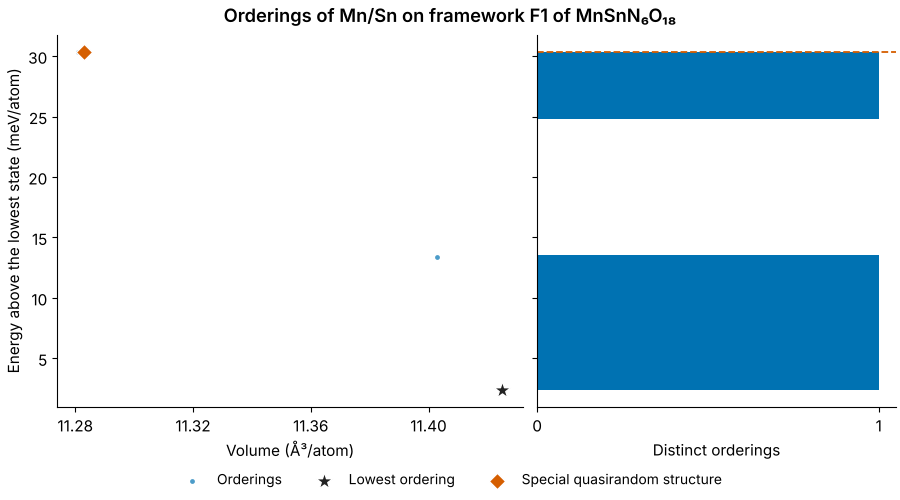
The 3 distinct orderings of Mn/Sn in the 52-atom cell of framework F1 lie from +2.4 to +30.4 meV/atom once relaxed. The special quasirandom structure lies at +30.4. The mean over all arrangements is +15.4.
